# The electronic properties of each polymorph of Ca2GaBr3O10

The nominal charges in Ca2GaBr3O10 are Ca +2, Ga +1, Br +5 and O -2. A search with a learned interatomic potential found its low states, of which a few were chosen to stand for the rest. The states were relaxed in DFT (VASP 6.6.1, r²SCAN+rVV10, PAW, a cutoff of 600 eV, no spin-orbit coupling and no U), keeping their symmetry. They were picked by the potential's energies, as the lowest states of the close polymorphs and of some unlike ones, so some low states are left out. The relaxations used a coarser k-mesh than the final energies and bands. Spins started parallel, so other magnetic orders weren't tried here. A structure is given by its space group, its conventional cell in Å and degrees, and one atom of each site, with its Wyckoff position and fractional coordinates. Wave vectors and meshes refer to the primitive cell that was calculated, which isn't always the one printed. An atom's neighbours are those within 1.2 times the distance of its nearest, with each distance scaled by the two atoms' covalent radii, and any within the sum of those radii.

The states, with their space group (at a looser tolerance than in the listed structures), their energy in meV per atom above the lowest in DFT and in the learned potential, their volume in Å³/atom, and their r²SCAN+rVV10 gap in eV:
S1 (an ordered state), P1: 0.0, 0.0, 19.67, 2.01, spin-polarised
S2 (an ordered state), P1: +0.3, +0.3, 19.73, 2.01, not fully relaxed, spin-polarised
S5 (an ordered state), P1: +0.8, +0.7, 19.72, 2.05, not fully relaxed, spin-polarised
S4 (an ordered state), P1: +1.3, +0.5, 19.90, 1.97, spin-polarised
S6 (an ordered state), P1: +1.5, +0.8, 19.81, 2.02, spin-polarised
S15 (an ordered state), P1: +2.2, +1.1, 20.21, 2.07, not fully relaxed, spin-polarised
S8 (an ordered state), P1: +2.3, +0.8, 20.27, 2.00, spin-polarised
S3 (an ordered state), P1: +2.3, +0.4, 19.97, 1.93, spin-polarised
S7 (an ordered state), P1: +2.4, +0.8, 20.06, 1.93, spin-polarised
S14 (an ordered state), P1: +3.0, +1.0, 20.29, 1.98, spin-polarised
S12 (an ordered state), P1: +3.1, +1.0, 20.38, 2.01, spin-polarised
S36 (an ordered state), P1: +4.4, +2.1, 20.60, 2.04, spin-polarised
S64 (an ordered state), P1: +12.6, +8.6, 20.09, 2.54, spin-polarised
S69 (an ordered state), P1: +14.2, +9.7, 20.61, 2.64, spin-polarised
S216 (an ordered state), P1: +32.7, +27.7, 20.07, 1.34, spin-polarised
S267 (an ordered state), Pc: +33.8, +30.2, 20.75, 2.69, spin-polarised

The polymorphs in DFT, with the static energy of the lowest state calculated for each, in meV per atom above the lowest of all and then against the competing mixture:
S1: 0.0, +38.1
S2: +0.3, +38.4
S5: +0.8, +38.9
S4: +1.3, +39.4
S6: +1.5, +39.7
S15: +2.2, +40.3
S8: +2.3, +40.4
S3: +2.3, +40.4
S7: +2.4, +40.5
S14: +3.0, +41.1
S12: +3.1, +41.2
S36: +4.4, +42.5
S64: +12.6, +50.7
S69: +14.2, +52.3
S216: +32.7, +70.8
S267: +33.8, +71.9
Of the potential's leading polymorphs, S35, S46 and S53 have no DFT result.
In static DFT Ca2GaBr3O10 lies 38.1 meV/atom above CaGaBrO2, CaBr2 and O2, which are DFT's lowest mixture of the solids that the potential put in a mixture at any temperature. With the potential's free energies shifted by DFT, the lowest polymorph with DFT and its free energy above the products in meV per atom are S1 at +44.0 at 100 K, S15 at +99.4 at 300 K, S15 at +137.4 at 450 K, S36 at +173.8 at 600 K and S36 at +242.4 at 900 K. On that basis, at 100, 300, 450, 600 and 900 K Ca2GaBr3O10 is unstable, and would split into CaBr2, CaGaBrO2 and O2 gas.

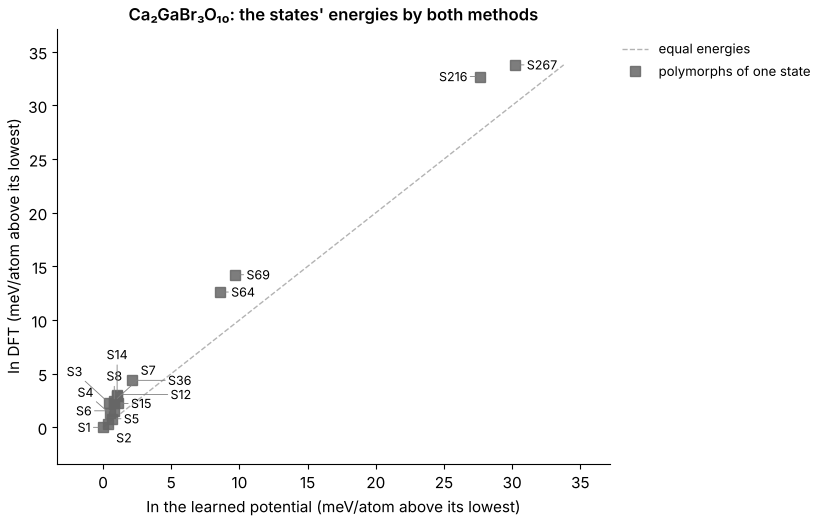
The static energies of the 16 states calculated in r²SCAN+rVV10 against the learned potential's, by polymorph. Both put S1 lowest. After a common shift the two differ by 1.5 meV/atom, as a root mean square.

## Each polymorph's properties

The polymorphs' properties are for static structures, with no thermal expansion and no shift of the gap by vibrations.

Polymorph S1, which is taken as one ordered structure:
volume: 19.67 Å³/atom
r²SCAN+rVV10 gap: 2.006 eV
r²SCAN+rVV10 direct gap: 2.055 eV
net moment: 0.500 μB/atom
mean inverse hole mass: 0.19 per electron mass
mean inverse electron mass: 0.02 per electron mass

Polymorph S2, which is taken as one ordered structure:
volume: 19.73 Å³/atom
r²SCAN+rVV10 gap: 2.009 eV
r²SCAN+rVV10 direct gap: 2.081 eV
net moment: 0.500 μB/atom
mean inverse hole mass: 0.16 per electron mass
mean inverse electron mass: 0.03 per electron mass

Polymorph S5, which is taken as one ordered structure:
volume: 19.72 Å³/atom
r²SCAN+rVV10 gap: 2.054 eV
r²SCAN+rVV10 direct gap: 2.111 eV
net moment: 0.500 μB/atom
mean inverse hole mass: 0.15 per electron mass
mean inverse electron mass: 0.03 per electron mass

Polymorph S4, which is taken as one ordered structure:
volume: 19.90 Å³/atom
r²SCAN+rVV10 gap: 1.969 eV
r²SCAN+rVV10 direct gap: 2.037 eV
net moment: 0.500 μB/atom
mean inverse hole mass: 0.12 per electron mass
mean inverse electron mass: 0.07 per electron mass

Polymorph S6, which is taken as one ordered structure:
volume: 19.81 Å³/atom
r²SCAN+rVV10 gap: 2.016 eV
r²SCAN+rVV10 direct gap: 2.135 eV
net moment: 0.500 μB/atom
mean inverse hole mass: 0.17 per electron mass
mean inverse electron mass: 0.05 per electron mass

Polymorph S15, which is taken as one ordered structure:
volume: 20.21 Å³/atom
r²SCAN+rVV10 gap: 2.068 eV
r²SCAN+rVV10 direct gap: 2.116 eV
net moment: 0.500 μB/atom
mean inverse hole mass: 0.16 per electron mass
mean inverse electron mass: 0.01 per electron mass

Polymorph S8, which is taken as one ordered structure:
volume: 20.27 Å³/atom
r²SCAN+rVV10 gap: 2.005 eV
r²SCAN+rVV10 direct gap: 2.026 eV
net moment: 0.500 μB/atom
mean inverse hole mass: 0.15 per electron mass
mean inverse electron mass: 0.04 per electron mass

Polymorph S3, which is taken as one ordered structure:
volume: 19.97 Å³/atom
r²SCAN+rVV10 gap: 1.926 eV
r²SCAN+rVV10 direct gap: 1.990 eV
net moment: 0.500 μB/atom
mean inverse hole mass: 0.13 per electron mass
mean inverse electron mass: 0.04 per electron mass

Polymorph S7, which is taken as one ordered structure:
volume: 20.06 Å³/atom
r²SCAN+rVV10 gap: 1.933 eV
r²SCAN+rVV10 direct gap: 1.964 eV
net moment: 0.500 μB/atom
mean inverse hole mass: 0.17 per electron mass
mean inverse electron mass: 0.02 per electron mass

Polymorph S14, which is taken as one ordered structure:
volume: 20.29 Å³/atom
r²SCAN+rVV10 gap: 1.983 eV
r²SCAN+rVV10 direct gap: 2.073 eV
net moment: 0.500 μB/atom
mean inverse hole mass: 0.07 per electron mass
mean inverse electron mass: 0.03 per electron mass

Polymorph S12, which is taken as one ordered structure:
volume: 20.38 Å³/atom
r²SCAN+rVV10 gap: 2.010 eV
r²SCAN+rVV10 direct gap: 2.072 eV
net moment: 0.500 μB/atom
mean inverse hole mass: 0.11 per electron mass
mean inverse electron mass: 0.02 per electron mass

Polymorph S36, which is taken as one ordered structure:
volume: 20.60 Å³/atom
r²SCAN+rVV10 gap: 2.040 eV
r²SCAN+rVV10 direct gap: 2.081 eV
net moment: 0.500 μB/atom
mean inverse hole mass: 0.13 per electron mass
mean inverse electron mass: 0.03 per electron mass

Polymorph S64, which is taken as one ordered structure:
volume: 20.09 Å³/atom
r²SCAN+rVV10 gap: 2.544 eV
r²SCAN+rVV10 direct gap: 3.191 eV
net moment: 0.500 μB/atom
mean inverse hole mass: 0.04 per electron mass
mean inverse electron mass: 0.15 per electron mass

Polymorph S69, which is taken as one ordered structure:
volume: 20.61 Å³/atom
r²SCAN+rVV10 gap: 2.641 eV
r²SCAN+rVV10 direct gap: 3.376 eV
net moment: 0.500 μB/atom
mean inverse hole mass: 0.06 per electron mass
mean inverse electron mass: 0.23 per electron mass

Polymorph S216, which is taken as one ordered structure:
volume: 20.07 Å³/atom
r²SCAN+rVV10 gap: 1.340 eV
r²SCAN+rVV10 direct gap: 1.397 eV
net moment: 0.438 μB/atom
mean inverse hole mass: 0.26 per electron mass
mean inverse electron mass: 0.01 per electron mass

Polymorph S267, which is taken as one ordered structure:
volume: 20.75 Å³/atom
r²SCAN+rVV10 gap: 2.692 eV
r²SCAN+rVV10 direct gap: 2.940 eV
net moment: 0.500 μB/atom
mean inverse hole mass: 0.05 per electron mass
mean inverse electron mass: 0.05 per electron mass

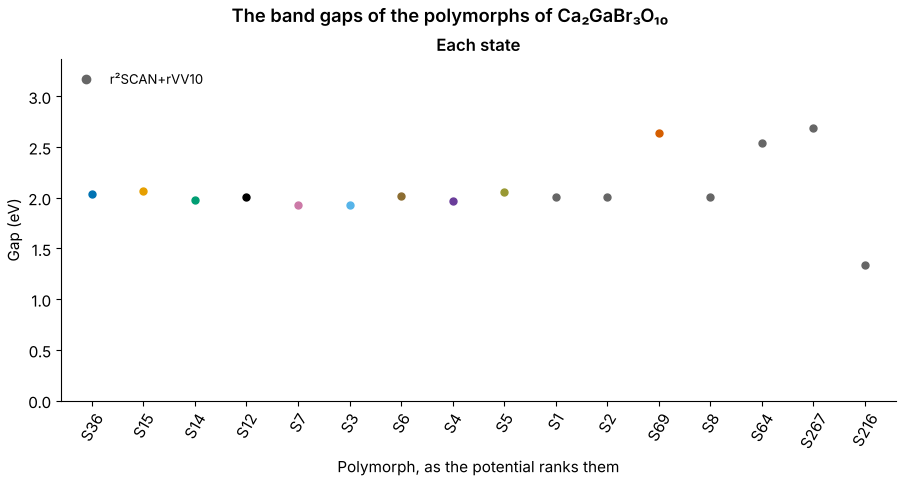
The gaps of each polymorph's states that have DFT; in r²SCAN+rVV10 S36 has 2.04 eV.

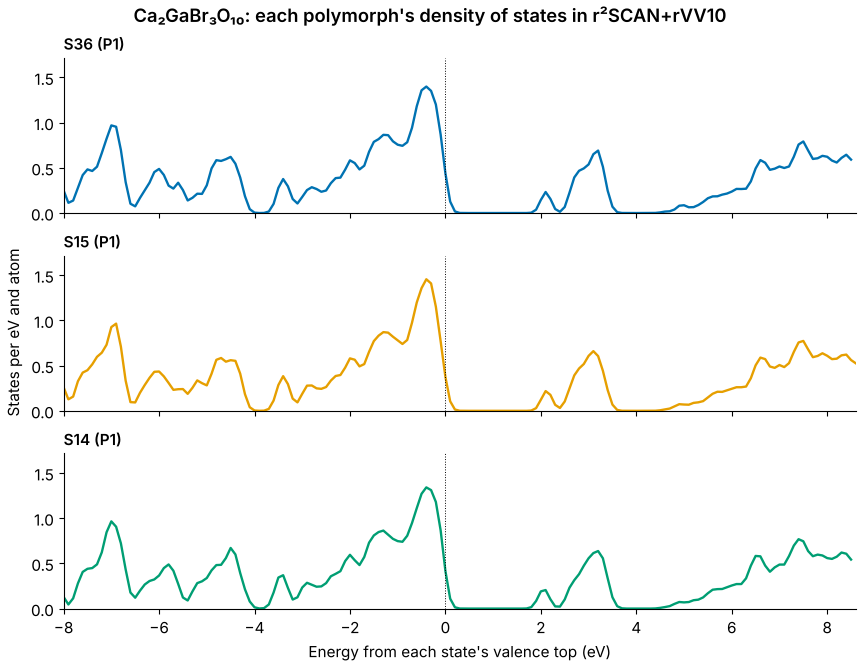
The density of states of S36, S15 and S14, the lowest 3 polymorphs in the potential at 300 K that have DFT. Each state's valence top is put at 0, and each is smeared by 0.1 eV.
